# Polymorphs under pressure: Ga2Ir3Pb3O12, polymorph F1

The nominal charges in Ga2Ir3Pb3O12 are Ga +3, Ir +4, Pb +2 and O -2.

## The polymorphs of Ga2Ir3Pb3O12 under pressure

Pressure favours the denser polymorph, since its free energy rises at a rate equal to its volume. All are counted from F1, which has the lowest free energy at 300 K among those calculated in DFT, though it need not have the lowest static energy. To first order, one that lies ΔF above it and differs in volume by ΔV overtakes it at P = −ΔF/ΔV, where one GPa times one Å³ is 6.2415 meV. The static energy ΔE gives a second estimate, without vibrations or the orderings' entropy.

No new runs are needed for this. A static energy is that of the polymorph's lowest state, as it was relaxed for the ranking in r²SCAN+rVV10 without a U and with spins started parallel in those that keep moments, with no spin–orbit coupling, and a volume is the mean over its states by their shares at 300 K. Some moments ended opposed in S4, S23 and S48. The free energies are those of the polymorphs' ranking, which adds the learned potential's harmonic vibrations and the orderings' entropy to DFT's energies. A relaxation settles a volume only roughly, so a ΔV within a chosen 0.5%, here 0.061 Å³/atom, is taken to leave the crossing unresolved.

| polymorph | volume (Å³/atom) | ΔV (Å³/atom) | ΔF at 300 K (meV/atom) | static ΔE (meV/atom) | crossing at 300 K (GPa) | static crossing (GPa) |
| --- | --- | --- | --- | --- | --- | --- |
| F1 | 12.204 | 0.000 | 0.00 | 0.00 | — | — |
| S4 | 12.325 | +0.121 | +10.88 | +12.10 | none | none |
| F2 | 12.399 | +0.195 | +11.68 | +12.36 | none | none |
| F3 | 12.670 | +0.466 | +17.11 | +19.34 | none | none |
| S77 | 12.663 | +0.459 | +17.79 | +22.47 | none | none |
| S10 | 12.724 | +0.520 | +17.89 | +20.48 | none | none |
| S23 | 14.042 | +1.838 | +21.84 | +25.26 | none | none |
| S58 | 13.908 | +1.704 | +24.27 | +28.24 | none | none |
| S48 | 13.865 | +1.661 | +25.17 | +29.61 | none | none |

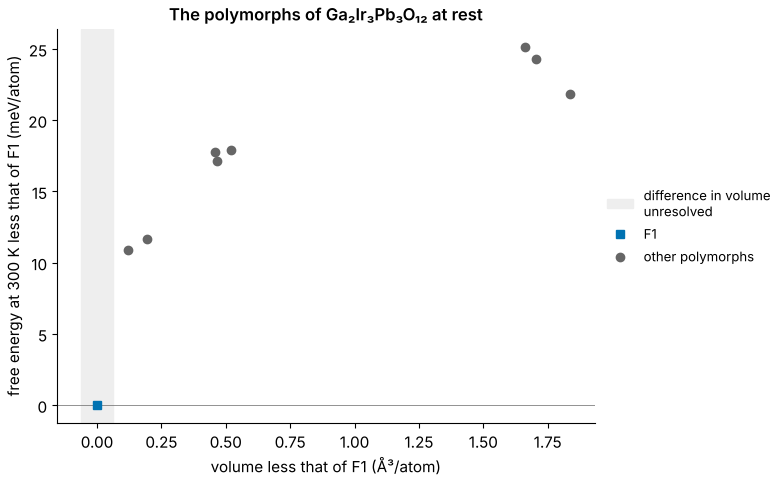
Each polymorph's free energy at 300 K against its static volume, both counted from those of F1. Pressure favours the points to the left.

First order neglects that two polymorphs may compress differently, so it holds only at a pressure that is small beside the bulk modulus. That of F1 is 155.9 GPa, and the order is followed to a fifth of it, 31.2 GPa. No polymorph that is more than 0.5% denser overtakes F1 at 300 K up to 31.2 GPa.

### Beyond first order

F1 and S4 have equations of state, so each one's static enthalpy is its energy at rest plus the integral of V over P along its fitted Birch–Murnaghan curve. Their energies were calculated again for those runs, for their main orderings, with their own k-meshes and spin orders and in r²SCAN+rVV10, so the differences need not be those of the first table. VASP's energies of the unstrained cells, in eV, are:

```
F1, 20 atoms, spin allowed but no moments at rest, 0 μB in the cell
   1 F= -.44129356E+03 E0= -.44129356E+03  d E =0.000000E+00  mag=     0.0003
S4, 40 atoms, spins started parallel, 0 μB in the cell
   1 F= -.88211566E+03 E0= -.88211566E+03  d E =0.000000E+00  mag=     0.1427
```

With the fits, they give:

| polymorph | energy relative to F1 (meV/atom) | volume (Å³/atom) | K (GPa) | K′ | fitted up to (GPa) |
| --- | --- | --- | --- | --- | --- |
| F1 | 0.00 | 12.201 | 155.9 ± 1.1 | 5.33 | 10.02 |
| S4 | +11.79 | 12.326 | 165.5 ± 1.6 | 4.08 | 10.02 |

In meV per atom, the integrals and the enthalpies are:

|  | 0 GPa | 0.25 GPa | 0.5 GPa | 1 GPa | 2 GPa | 3 GPa | 5 GPa | 7 GPa | 10 GPa |
| --- | --- | --- | --- | --- | --- | --- | --- | --- | --- |
| integral for F1 | 0.0 | 19.0 | 38.0 | 75.9 | 151.4 | 226.3 | 375.0 | 522.1 | 739.9 |
| integral for S4 | 0.0 | 19.2 | 38.4 | 76.7 | 152.9 | 228.8 | 379.1 | 527.9 | 748.1 |
| enthalpy of S4 relative to F1 | 11.8 | 12.0 | 12.2 | 12.6 | 13.4 | 14.2 | 15.9 | 17.6 | 20.1 |

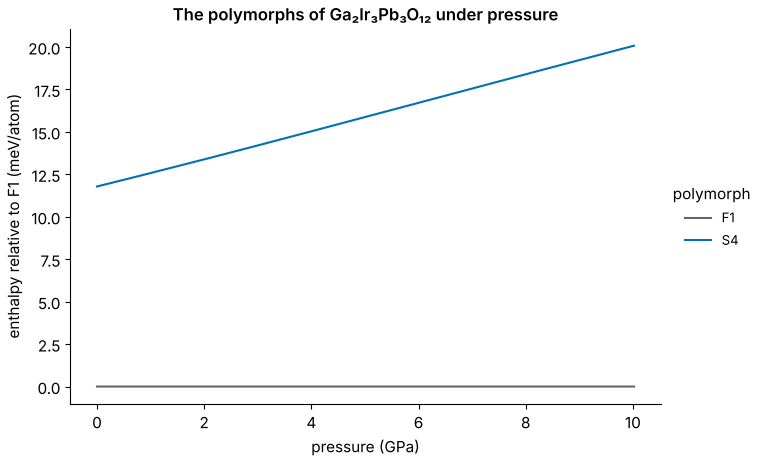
The static enthalpy of each polymorph that has an equation of state, relative to that of F1, up to the highest pressure that was fitted for both.

Without vibrations, S4 is above F1 at every pressure from 0 to 10.02 GPa. Its thermal term is its ΔF less the static difference between the two main orderings in the polymorphs' ranking, 10.88 − 12.10 = -1.22 meV per atom, which puts it at +10.57 at 300 K and no pressure. With that term held fixed, S4 is above F1 at every pressure from 0 to 10.02 GPa.

### How far to trust it

The thermal terms are the learned potential's and harmonic, which is poor for a polymorph with soft modes, and nothing here measures their error. The volumes are static ones at rest, so thermal expansion is left out. Only polymorphs that were calculated in DFT are compared, so a denser one that is high at rest would be missed, and so would decomposition into other compounds. The first-order comparison has no U, whose effect on that order wasn't calculated.
